# The orderings of Ti2Sn3S7O28 on framework F1

The nominal charges in Ti2Sn3S7O28 are Ti +4, Sn +2, S +6 and O -2. This lists ways in which its elements can be arranged on one framework, each relaxed, atoms and cell together. These energies come from a learned interatomic potential, not from DFT, and are for static structures at zero pressure.

Framework F1 was taken from state S1. In its cell of 40 atoms, Ti and Sn share sites, which gives 10 arrangements. With the shared sites taken as alike it has space group P1, and 1 symmetry operations map the cell on itself. Symmetry leaves 10 distinct ones, and all were relaxed.

The mean cell, in Å and degrees: a 4.951, b 9.261, c 12.094, α 101.0, β 96.6, γ 97.9
Its other atoms, in fractional coordinates:
S 0.654 0.844 0.355
S 0.289 0.276 0.933
S 0.080 0.678 0.693
S 0.685 0.125 0.666
S 0.844 0.651 0.994
S 0.575 0.412 0.363
S 0.170 0.043 0.162
O 0.556 0.230 0.958
O 0.179 0.696 0.585
O 0.760 0.997 0.357
O 0.400 0.831 0.409
O 0.015 0.813 0.756
O 0.074 0.147 0.887
O 0.674 0.563 0.058
O 0.449 0.266 0.371
O 0.479 0.101 0.566
O 0.592 0.027 0.738
O 0.868 0.437 0.411
O 0.772 0.795 0.995
O 0.312 0.634 0.764
O 0.852 0.773 0.419
O 0.300 0.376 0.852
O 0.836 0.556 0.663
O 0.207 0.360 0.039
O 0.592 0.759 0.235
O 0.553 0.431 0.244
O 0.948 0.100 0.632
O 0.138 0.665 0.042
O 0.458 0.530 0.433
O 0.815 0.560 0.878
O 0.722 0.281 0.731
O 0.291 0.375 0.604
O 0.105 0.580 0.254
O 0.955 0.123 0.155
O 0.283 0.013 0.070
The shared sites:
1 0.525 0.459 0.738
2 0.352 0.559 0.148
3 0.143 0.189 0.498
4 0.695 0.011 0.910
5 0.137 0.640 0.412

Each line gives the elements on the shared sites in that order, the space group before relaxing if it isn't P1, the number of arrangements that symmetry makes the same as this one, the relaxed volume in Å³/atom, and the energy in meV per atom above the lowest state of Ti2Sn3S7O28 that the search found. 

Sn Ti Sn Ti Sn, ×1, 13.28, +38.8
Sn Ti Ti Sn Sn, ×1, 13.33, +42.0
Ti Ti Sn Sn Sn, ×1, 13.77, +1.0
Sn Ti Sn Sn Ti, ×1, 13.87, +18.0
Ti Sn Sn Ti Sn, ×1, 13.24, +31.4
Ti Sn Ti Sn Sn, ×1, 13.34, +50.9
Sn Sn Ti Ti Sn, ×1, 12.60, +107.9
Sn Sn Sn Ti Ti, ×1, 13.30, +44.8
Sn Sn Ti Sn Ti, ×1, 12.91, +36.4
Ti Sn Sn Sn Ti, ×1, 13.77, 0.0

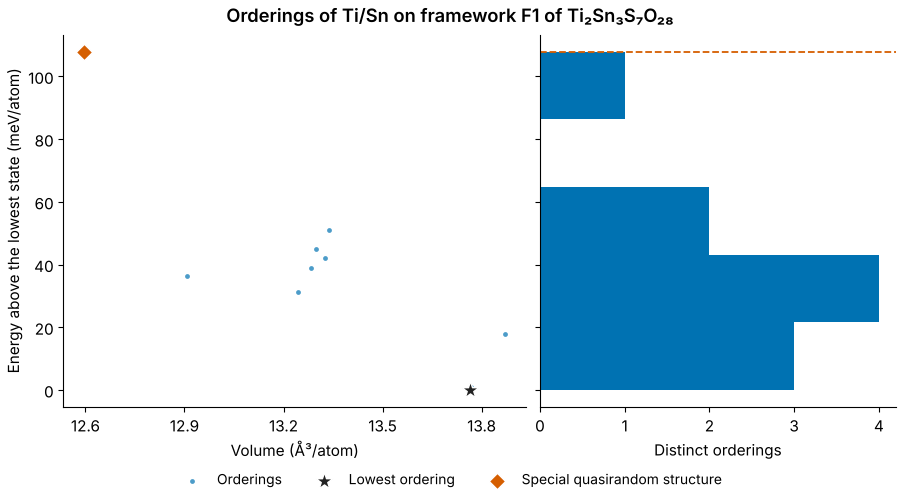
The 10 distinct orderings of Ti/Sn in the 40-atom cell of framework F1 lie from 0.0 to +107.9 meV/atom once relaxed. The special quasirandom structure lies at +107.9. The mean over all arrangements is +37.1.
